# Growing a film: the amorphous limit and substrates: In4TeCl16, polymorph S8

The nominal charges in In4TeCl16 are In +3, Te +4 and Cl -1.

Five copies of S1, of 126 atoms each, were melted in the learned potential at 1600 K, which is superheated and no melting point, and held there for 8 ps. Each liquid was relaxed as it stood, and also cooled from 1200 to 320 K at 27.5 K/ps and then relaxed.

To melt it, the crystal was expanded and heated in steps. The slowest element's mean square displacement in each step, as the median of the five, and then in each held liquid over its second half:
```
1200 K  3.28 Å²
1600 K  5.95 Å²
in the liquids: 11.7 8.5 12.1 9.8 14.6 Å²
```

Energies in meV/atom at 0 K. Strongest Bragg peak (S1 has 0.99; above 0.5 not counted as a glass). Share of the nominal anions bonded to another one.
```
melt  quench   E - E(S1)  V/V(S1)  Bragg peak  paired anions
   1  at once      +85.0     1.05        0.16           0.00
   2  at once      +83.5     1.07        0.13           0.00
   3  at once      +82.5     1.05        0.20           0.00
   4  at once      +83.1     1.05        0.12           0.00
   5  at once      +97.5     1.10        0.13           0.00
   1  cooled       +79.1     1.12        0.17           0.00
   2  cooled       +74.4     1.07        0.10           0.00
   3  cooled       +72.6     1.07        0.19           0.00
   4  cooled       +73.7     1.11        0.14           0.00
   5  cooled       +69.7     1.06        0.16           0.00
at once: 5 glasses, lowest +82.5, mean +86.3, standard deviation 6.3
cooled: 5 glasses, lowest +69.7, mean +73.9, standard deviation 3.4
```

The samples are small and were cooled in picoseconds, so a real amorphous film would lie lower, and the limit is an upper bound. The standard deviation is between melts, and leaves out the error of the potential. Only lattices were compared, with nothing calculated of the interface or of reactions at it. Matches in large cells often arise by chance.

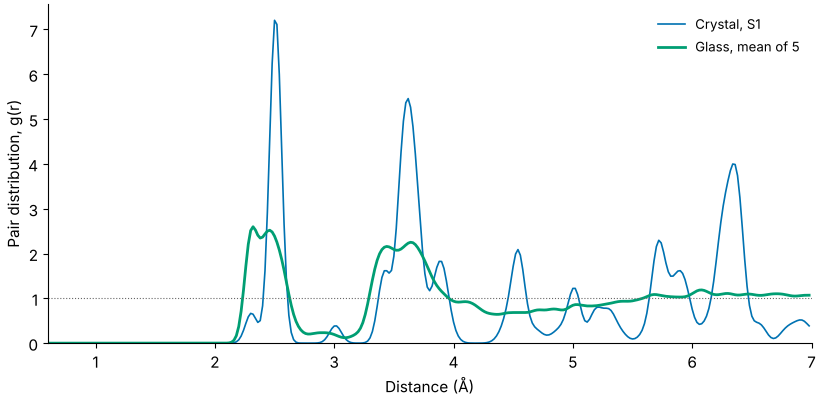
The pair distribution of all atoms in S1 and in the cooled glasses, broadened by 0.05 Å.

Each close polymorph's matches follow. Planes are indexed in the conventional cell on the first line, and a positive strain stretches the film.

```
S8: C2, a b c 35.399 11.029 6.433, angles 90.0 94.2 90.0, from DFT
substrate  face        film plane  cells, film:substrate  area (Å²)  film's strains (%)
ZnO        (0 0 0 1)   (1 0 0)                       1:8       72.3  +1.48 +0.44
substrates that match: 1 of 29
```

```
S5: P2, a b c 6.421 11.171 17.742, angles 90.0 90.5 90.0, from DFT
substrate  face        film plane  cells, film:substrate  area (Å²)  film's strains (%)
ZnO        (0 0 0 1)   (0 0 1)                       1:8       72.3  +0.63 +0.19
TiO2       (1 1 0)     (0 1 0)                       1:6      114.8  +1.07 -0.34
MgF2       (1 1 0)     (0 1 0)                       1:6      118.1  +2.60 +1.07
substrates that match: 3 of 29
```

```
S3: P1, a b c 6.413 11.175 17.795, angles 90.0 97.4 90.0, from DFT
substrate  face        film plane  cells, film:substrate  area (Å²)  film's strains (%)
ZnO        (0 0 0 1)   (0 0 1)                       1:8       72.3  +0.76 +0.15
LiF        (0 0 1)     (0 1 0)                      1:14      110.7  +0.08 -2.25
substrates that match: 2 of 29
```

```
S4: P1, a b c 6.414 11.159 17.819, angles 90.0 82.8 90.0, from DFT
substrate  face        film plane  cells, film:substrate  area (Å²)  film's strains (%)
ZnO        (0 0 0 1)   (0 0 1)                       1:8       72.3  +0.74 +0.29
LiF        (0 0 1)     (0 1 0)                      1:14      110.7  +0.02 -2.37
substrates that match: 2 of 29
```

```
S1: P1, a b c 6.420 11.156 17.805, angles 96.0 93.4 90.1, from DFT
substrate  face        film plane  cells, film:substrate  area (Å²)  film's strains (%)
ZnO        (0 0 0 1)   (0 0 1)                       1:8       72.3  +0.66 +0.32
substrates that match: 1 of 29
```

```
S2: P1, a b c 6.421 11.151 17.816, angles 84.0 86.1 89.9, from DFT
substrate  face        film plane  cells, film:substrate  area (Å²)  film's strains (%)
ZnO        (0 0 0 1)   (0 0 1)                       1:8       72.3  +0.64 +0.35
substrates that match: 1 of 29
```

```
S7: P1, a b c 6.412 11.161 17.790, angles 83.9 86.1 90.0, from DFT
substrate  face        film plane  cells, film:substrate  area (Å²)  film's strains (%)
ZnO        (0 0 0 1)   (0 0 1)                       1:8       72.3  +0.78 +0.28
substrates that match: 1 of 29
```

```
S6: P1, a b c 6.415 11.151 17.804, angles 84.0 86.2 90.0, from DFT
substrate  face        film plane  cells, film:substrate  area (Å²)  film's strains (%)
ZnO        (0 0 0 1)   (0 0 1)                       1:8       72.3  +0.74 +0.36
substrates that match: 1 of 29
```

```
S17: P-1, a b c 6.384 11.189 17.307, angles 85.2 83.0 89.9, from DFT
substrate  face        film plane  cells, film:substrate  area (Å²)  film's strains (%)
ZnO        (0 0 0 1)   (0 0 1)                       1:8       72.3  +1.23 +0.02
LiF        (0 0 1)     (0 1 0)                      1:14      110.7  +2.89 -1.87
substrates that match: 2 of 29
```

Those substrates' conventional cells, in Å, as relaxed in r²SCAN+rVV10:
```
ZnO      P6_3mc    3.231 3.231 5.201
TiO2     P4_2/mnm  4.583 4.583 2.951
MgF2     P4_2/mnm  4.595 4.595 3.030
LiF      Fm-3m     3.977 3.977 3.977
```
